# Permittivity and Born charges: Na5SbO, polymorph S1

The nominal charges in Na5SbO are Na +1, Sb -3 and O -2.

## The electrons' response

A steady field polarises the electrons while the nuclei stay where they are. Density-functional perturbation theory gives that response, local fields included, here in r²SCAN in our DFT code, starting from a mesh of 4×4×2 k-points. The cell is the one that was relaxed for the vibrations, in r²SCAN+rVV10, and the axes are its Cartesian ones. The gap in this run is 1.38 eV.

It printed the following, with the sites numbered from 0 in the order O1, O2, O3, O4, Na1, Na2, Na3, Na4, Na5, Na6, Na7, Na8, Na9, Na10, Na11, Na12, Na13, Na14, Na15, Na16, Na17, Na18, Na19, Na20, Sb1, Sb2, Sb3, Sb4.

```
  ε∞ (high-frequency dielectric tensor):
        6.162550     0.000000     0.000000
        0.000000     5.496310     0.000000
        0.000000     0.000000     5.761236
  Born effective charges Z* (e; rows j = field, columns β = displacement):
    site 0:
        -2.15363    0.00000   -0.14371
        -0.00000   -2.50395    0.00000
        -0.09675   -0.00000   -2.50374
    site 1:
        -2.15363    0.00000    0.14371
        -0.00000   -2.50395    0.00000
         0.09675   -0.00000   -2.50374
    site 2:
        -2.15363    0.00000   -0.14371
        -0.00000   -2.50395    0.00000
        -0.09675   -0.00000   -2.50374
    site 3:
        -2.15363   -0.00000    0.14371
         0.00000   -2.50395    0.00000
         0.09675   -0.00000   -2.50374
    site 4:
         0.86487   -0.01833    0.21623
         0.01117    0.91557   -0.00873
         0.18644   -0.01006    1.23814
    site 5:
         0.86487   -0.01833   -0.21623
         0.01117    0.91557    0.00873
        -0.18644    0.01006    1.23814
    site 6:
         0.86487   -0.01833    0.21623
         0.01117    0.91557   -0.00873
         0.18644   -0.01006    1.23814
    site 7:
         0.86487   -0.01833   -0.21623
         0.01117    0.91557    0.00873
        -0.18644    0.01006    1.23814
    site 8:
         1.17277    0.00183   -0.04792
        -0.04217    0.85813    0.20120
        -0.03157    0.21869    0.79381
    site 9:
         1.17277   -0.00183    0.04792
         0.04217    0.85813    0.20120
         0.03157    0.21869    0.79381
    site 10:
         1.17277    0.00183   -0.04792
        -0.04217    0.85813    0.20120
        -0.03157    0.21869    0.79381
    site 11:
         1.17277   -0.00183    0.04792
         0.04217    0.85813    0.20120
         0.03157    0.21869    0.79381
    site 12:
         1.17277    0.00183    0.04792
        -0.04217    0.85813   -0.20120
         0.03157   -0.21869    0.79381
    site 13:
         0.86991   -0.00000    0.15388
         0.00000    1.33968    0.00000
         0.10186   -0.00000    0.98445
    site 14:
         0.86991   -0.00000   -0.15388
         0.00000    1.33968    0.00000
        -0.10186   -0.00000    0.98445
    site 15:
         1.17277   -0.00183   -0.04792
         0.04217    0.85813   -0.20120
        -0.03157   -0.21869    0.79381
    site 16:
         1.17277    0.00183    0.04792
        -0.04217    0.85813   -0.20120
         0.03157   -0.21869    0.79381
    site 17:
         0.86991   -0.00000    0.15388
         0.00000    1.33968    0.00000
         0.10186   -0.00000    0.98445
    site 18:
         0.86991    0.00000   -0.15388
         0.00000    1.33968    0.00000
        -0.10186   -0.00000    0.98445
    site 19:
         1.17277   -0.00183   -0.04792
         0.04217    0.85813   -0.20120
        -0.03157   -0.21869    0.79381
    site 20:
         0.86487    0.01833    0.21623
        -0.01117    0.91557    0.00873
         0.18644    0.01006    1.23814
    site 21:
         0.86487    0.01833   -0.21623
        -0.01117    0.91557   -0.00873
        -0.18644   -0.01006    1.23814
    site 22:
         0.86487    0.01833    0.21623
        -0.01117    0.91557    0.00873
         0.18644    0.01006    1.23814
    site 23:
         0.86487    0.01833   -0.21623
        -0.01117    0.91557   -0.00873
        -0.18644   -0.01006    1.23814
    site 24:
        -2.79156   -0.00000    0.04712
        -0.00000   -2.38314    0.00000
         0.04392   -0.00000   -2.54462
    site 25:
        -2.79156    0.00000   -0.04712
         0.00000   -2.38314    0.00000
        -0.04392   -0.00000   -2.54462
    site 26:
        -2.79156   -0.00000    0.04712
        -0.00000   -2.38314    0.00000
         0.04392   -0.00000   -2.54462
    site 27:
        -2.79156   -0.00000   -0.04712
        -0.00000   -2.38314    0.00000
        -0.04392   -0.00000   -2.54462
  Z* charge neutrality: 9.141e-2 e pre-enforcement
  solved inside a basis spanned on kpoints, on 12×12×6 k-points, taken by the longest dipole's decay: ε∞ is read to err by 3.4e-2, Z* by 1.2e-1 e
```

From the change between its meshes, our DFT code puts the error of ε∞ at 0.034 and that of the charges at 0.12 e.

The principal values of the electronic permittivity ε∞ are 5.496, 5.761 and 6.163, with a mean of 5.807. Their square roots, 2.344, 2.400 and 2.482, are the refractive indices well below the gap and above the vibrations.

## Born charges

A Born charge Z*(αβ) is the dipole along α that appears for each Å that the atom moves along β, which is also the force along β in a field along α. The charges have to sum to zero over the cell. Our DFT code's raw ones missed that by 0.091 e, which it took off itself. The printed tensors come to the following in e, for one atom of each site:

| Site | Atoms | Mean | Principal values of the symmetric part |
| --- | --- | --- | --- |
| O1 | 4 | -2.387 | -2.54 -2.50 -2.12 |
| Na1 | 8 | 1.006 | 0.78 0.92 1.33 |
| Na5 | 8 | 0.942 | 0.61 1.03 1.18 |
| Na10 | 4 | 1.065 | 0.79 1.07 1.34 |
| Sb1 | 4 | -2.573 | -2.80 -2.54 -2.38 |

The mean Born charges are -2.39 on O (nominally -2), +0.99 on Na (nominally +1) and -2.57 on Sb (nominally -3). A Born charge differs from the ion's own charge because electrons shift along the bonds as their lengths change. The nominal charges are only those assumed for the formula, and needn't be the ions' own.

## The lattice's part

In a slow field the ions move too, along the modes that were calculated for the vibrations at Γ. A mode with the mass-weighted eigenvector e has the dipole p(α) = Σ Z*(αβ) e(β)/√m, summed over the atoms, and adds 4π(e²/4πε₀) p(α) p(β)/(V ω²) to the permittivity, where e²/4πε₀ = 14.400 eV Å.

For the mode that adds most, at 92 cm⁻¹ (B1u), |p|² is 0.40553 e²/amu, ω² is 0.03142 eV/Å²/amu and V is 597.01 Å³. So it adds 4π × 14.400 × 0.40553/(597.01 × 0.03142) = 3.912 to the trace, or 1.304 to the mean. All the real modes that carry a dipole follow.

| cm⁻¹ | Symmetry | Dipole p (e/√amu) | Δε xx | yy | zz | yz | xz | xy | Mean |
| --- | --- | --- | --- | --- | --- | --- | --- | --- | --- |
| 52.3 | B1u | 0.0000 0.0000 0.0719 | 0.000 | 0.000 | 0.156 | 0.000 | 0.000 | 0.000 | 0.052 |
| 62.8 | B2u | 0.0000 0.1770 0.0000 | 0.000 | 0.655 | 0.000 | 0.000 | 0.000 | 0.000 | 0.218 |
| 78.2 | B3u | 0.0715 0.0000 0.0000 | 0.069 | 0.000 | 0.000 | 0.000 | 0.000 | 0.000 | 0.023 |
| 89.7 | B3u | 0.3748 0.0000 0.0000 | 1.438 | 0.000 | 0.000 | 0.000 | 0.000 | 0.000 | 0.479 |
| 92.4 | B1u | 0.0000 0.0000 -0.6368 | 0.000 | 0.000 | 3.912 | 0.000 | 0.000 | 0.000 | 1.304 |
| 95.2 | B3u | 0.6515 0.0000 0.0000 | 3.856 | 0.000 | 0.000 | 0.000 | 0.000 | 0.000 | 1.285 |
| 102.3 | B2u | 0.0000 -0.2539 0.0000 | 0.000 | 0.507 | 0.000 | 0.000 | 0.000 | 0.000 | 0.169 |
| 109.5 | B1u | 0.0000 0.0000 -0.3616 | 0.000 | 0.000 | 0.898 | 0.000 | 0.000 | 0.000 | 0.299 |
| 115.4 | B2u | 0.0000 0.2954 0.0000 | 0.000 | 0.540 | 0.000 | 0.000 | 0.000 | 0.000 | 0.180 |
| 123.8 | B3u | -0.1763 0.0000 0.0000 | 0.167 | 0.000 | 0.000 | 0.000 | 0.000 | 0.000 | 0.056 |
| 128.7 | B1u | 0.0000 0.0000 0.1420 | 0.000 | 0.000 | 0.100 | 0.000 | 0.000 | 0.000 | 0.033 |
| 143.3 | B2u | 0.0000 0.1916 0.0000 | 0.000 | 0.147 | 0.000 | 0.000 | 0.000 | 0.000 | 0.049 |
| 148.1 | B2u | 0.0000 0.5134 0.0000 | 0.000 | 0.990 | 0.000 | 0.000 | 0.000 | 0.000 | 0.330 |
| 155.8 | B3u | 0.3579 0.0000 0.0000 | 0.435 | 0.000 | 0.000 | 0.000 | 0.000 | 0.000 | 0.145 |
| 171.2 | B3u | 0.0037 0.0000 0.0000 | 0.000 | 0.000 | 0.000 | 0.000 | 0.000 | 0.000 | 0.000 |
| 185.1 | B1u | 0.0000 0.0000 -0.1413 | 0.000 | 0.000 | 0.048 | 0.000 | 0.000 | 0.000 | 0.016 |
| 198.9 | B2u | 0.0000 -0.4509 0.0000 | 0.000 | 0.424 | 0.000 | 0.000 | 0.000 | 0.000 | 0.141 |
| 206.9 | B2u | 0.0000 0.0531 0.0000 | 0.000 | 0.005 | 0.000 | 0.000 | 0.000 | 0.000 | 0.002 |
| 214.1 | B3u | 0.4103 0.0000 0.0000 | 0.303 | 0.000 | 0.000 | 0.000 | 0.000 | 0.000 | 0.101 |
| 214.2 | B1u | 0.0000 0.0000 0.2097 | 0.000 | 0.000 | 0.079 | 0.000 | 0.000 | 0.000 | 0.026 |
| 227.3 | B1u | 0.0000 0.0000 -0.5372 | 0.000 | 0.000 | 0.460 | 0.000 | 0.000 | 0.000 | 0.153 |
| 234.5 | B3u | 0.0499 0.0000 0.0000 | 0.004 | 0.000 | 0.000 | 0.000 | 0.000 | 0.000 | 0.001 |
| 239.6 | B1u | 0.0000 0.0000 -0.2593 | 0.000 | 0.000 | 0.097 | 0.000 | 0.000 | 0.000 | 0.032 |
| 263.2 | B3u | -0.5333 0.0000 0.0000 | 0.338 | 0.000 | 0.000 | 0.000 | 0.000 | 0.000 | 0.113 |
| 279.1 | B1u | 0.0000 0.0000 -0.2201 | 0.000 | 0.000 | 0.051 | 0.000 | 0.000 | 0.000 | 0.017 |
| 293.2 | B3u | -0.9986 0.0000 0.0000 | 0.956 | 0.000 | 0.000 | 0.000 | 0.000 | 0.000 | 0.319 |
| 306.6 | B1u | 0.0000 0.0000 0.7623 | 0.000 | 0.000 | 0.509 | 0.000 | 0.000 | 0.000 | 0.170 |
| 356.3 | B2u | 0.0000 1.3927 0.0000 | 0.000 | 1.259 | 0.000 | 0.000 | 0.000 | 0.000 | 0.420 |
| 363.2 | B1u | 0.0000 0.0000 1.0601 | 0.000 | 0.000 | 0.702 | 0.000 | 0.000 | 0.000 | 0.234 |
| 366.2 | B3u | -0.3621 0.0000 0.0000 | 0.081 | 0.000 | 0.000 | 0.000 | 0.000 | 0.000 | 0.027 |

With ε∞, the static permittivity is:

```
13.809   0.000   0.000
 0.000  10.025   0.000
 0.000   0.000  12.775
```

Its principal values are 10.02, 12.77 and 13.81, with a mean of 12.20, of which the lattice gives 52%. It is the value at fixed cell shape, harmonic and at 0 K.

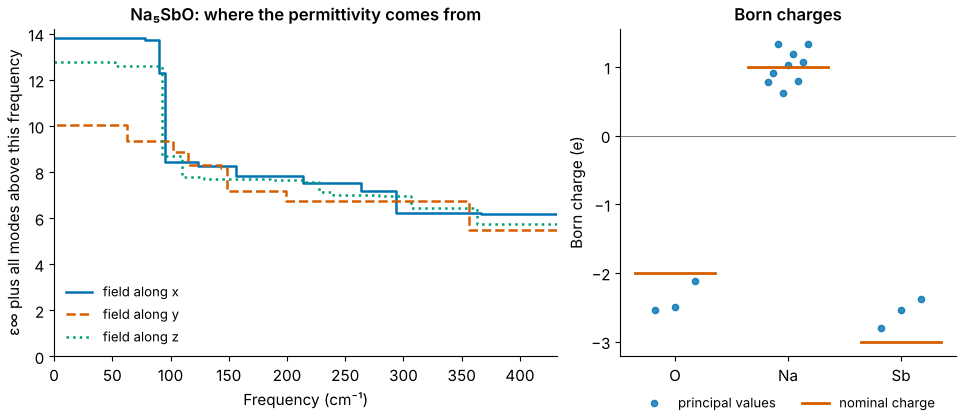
Left: the diagonal entries of the permittivity of polymorph S1 of Na5SbO, as ε∞ plus what each real polar mode adds, summed from the highest mode down, so that they reach the static values at zero frequency. Right: the three principal values of the Born charge of each site, by element.

## Longitudinal modes

A long longitudinal wave of polarisation carries its own field, which stiffens it. For a wave along the unit vector q, the dynamical matrix gains 4π(e²/4πε₀) (q·p)(q·p)′/(V q·ε∞·q) between any two polar modes. The table has the polar modes' frequencies in cm⁻¹, in order, without that field and for waves along each axis. A row needn't be one mode throughout, since the field mixes them.

| No field | q along x | q along y | q along z |
| --- | --- | --- | --- |
| 52.3 | 52.3 | 52.3 | 52.5 |
| 62.8 | 62.8 | 64.7 | 62.8 |
| 78.2 | 78.3 | 78.2 | 78.2 |
| 89.7 | 91.0 | 89.7 | 89.7 |
| 92.4 | 92.4 | 92.4 | 95.2 |
| 95.2 | 102.3 | 95.2 | 102.3 |
| 102.3 | 109.5 | 104.4 | 103.1 |
| 109.5 | 115.4 | 109.5 | 115.4 |
| 115.4 | 115.4 | 118.8 | 121.8 |
| 123.8 | 127.0 | 123.8 | 123.8 |
| 128.7 | 128.7 | 128.7 | 131.3 |
| 143.3 | 143.3 | 143.7 | 143.3 |
| 148.1 | 148.1 | 155.8 | 148.1 |
| 155.8 | 161.4 | 158.9 | 155.8 |
| 171.2 | 171.2 | 171.2 | 171.2 |
| 185.1 | 185.1 | 185.1 | 185.7 |
| 198.9 | 198.9 | 205.6 | 198.9 |
| 206.9 | 206.9 | 207.5 | 206.9 |
| 214.1 | 214.2 | 214.1 | 214.1 |
| 214.2 | 218.2 | 214.2 | 215.0 |
| 227.3 | 227.3 | 227.3 | 233.3 |
| 234.5 | 234.5 | 234.5 | 234.5 |
| 239.6 | 239.6 | 239.6 | 242.5 |
| 263.2 | 267.4 | 263.2 | 263.2 |
| 279.1 | 279.1 | 279.1 | 279.9 |
| 293.2 | 306.6 | 293.2 | 293.2 |
| 306.6 | 320.6 | 306.6 | 317.1 |
| 356.3 | 356.3 | 363.2 | 356.3 |
| 363.2 | 363.2 | 366.2 | 366.2 |
| 366.2 | 370.3 | 398.1 | 392.0 |

The Lyddane–Sachs–Teller relation checks the bookkeeping: the product of the squared frequencies with the field, over that without it, has to equal ε(0)/ε∞ along q. Along x the product is 2.241, and 13.809/6.163 = 2.241. Along y the product is 1.824, and 10.025/5.496 = 1.824. Along z the product is 2.217, and 12.775/5.761 = 2.217.

Over all directions the highest polar vibration reaches 398 cm⁻¹, against 366 without the field.

## Error bars

The response was calculated again on the same structure in HSE06, from a mesh of 3×3×1, to see how much rests on the functional. That run printed:

```
  ε∞ (high-frequency dielectric tensor):
        6.202109     0.000000     0.000000
        0.000000     5.487001     0.000000
        0.000000     0.000000     5.772020
  Born effective charges Z* (e; rows j = field, columns β = displacement):
    site 0:
        -2.18754    0.00000   -0.14969
         0.00000   -2.57676    0.00000
        -0.10309   -0.00000   -2.52438
    site 1:
        -2.18754    0.00000    0.14969
         0.00000   -2.57676    0.00000
         0.10309    0.00000   -2.52438
    site 2:
        -2.18754   -0.00000   -0.14969
         0.00000   -2.57676    0.00000
        -0.10309   -0.00000   -2.52438
    site 3:
        -2.18754   -0.00000    0.14969
         0.00000   -2.57676    0.00000
         0.10309   -0.00000   -2.52438
    site 4:
         0.87866   -0.01555    0.22540
         0.01351    0.93772   -0.00687
         0.19595   -0.00703    1.26282
    site 5:
         0.87866   -0.01555   -0.22540
         0.01351    0.93772    0.00687
        -0.19595    0.00703    1.26282
    site 6:
         0.87866   -0.01555    0.22540
         0.01351    0.93772   -0.00687
         0.19595   -0.00703    1.26282
    site 7:
         0.87866   -0.01555   -0.22540
         0.01351    0.93772    0.00687
        -0.19595    0.00703    1.26282
    site 8:
         1.20055   -0.00313   -0.05468
        -0.04613    0.87427    0.20632
        -0.03338    0.22409    0.79211
    site 9:
         1.20055    0.00313    0.05468
         0.04613    0.87427    0.20632
         0.03338    0.22409    0.79211
    site 10:
         1.20055   -0.00313   -0.05468
        -0.04613    0.87427    0.20632
        -0.03338    0.22409    0.79211
    site 11:
         1.20055    0.00313    0.05468
         0.04613    0.87427    0.20632
         0.03338    0.22409    0.79211
    site 12:
         1.20055   -0.00313    0.05468
        -0.04613    0.87427   -0.20632
         0.03338   -0.22409    0.79211
    site 13:
         0.86777    0.00000    0.15130
         0.00000    1.38617    0.00000
         0.09816    0.00000    0.96286
    site 14:
         0.86777    0.00000   -0.15130
         0.00000    1.38617    0.00000
        -0.09816    0.00000    0.96286
    site 15:
         1.20055    0.00313   -0.05468
         0.04613    0.87427   -0.20632
        -0.03338   -0.22409    0.79211
    site 16:
         1.20055   -0.00313    0.05468
        -0.04613    0.87427   -0.20632
         0.03338   -0.22409    0.79211
    site 17:
         0.86777    0.00000    0.15130
         0.00000    1.38617    0.00000
         0.09816    0.00000    0.96286
    site 18:
         0.86777   -0.00000   -0.15130
         0.00000    1.38617    0.00000
        -0.09816    0.00000    0.96286
    site 19:
         1.20055    0.00313   -0.05468
         0.04613    0.87427   -0.20632
        -0.03338   -0.22409    0.79211
    site 20:
         0.87866    0.01555    0.22540
        -0.01351    0.93772    0.00687
         0.19595    0.00703    1.26282
    site 21:
         0.87866    0.01555   -0.22540
        -0.01351    0.93772   -0.00687
        -0.19595   -0.00703    1.26282
    site 22:
         0.87866    0.01555    0.22540
        -0.01351    0.93772    0.00687
         0.19595    0.00703    1.26282
    site 23:
         0.87866    0.01555   -0.22540
        -0.01351    0.93772   -0.00687
        -0.19595   -0.00703    1.26282
    site 24:
        -2.83866    0.00000    0.04903
        -0.00000   -2.43337    0.00000
         0.05562    0.00000   -2.54833
    site 25:
        -2.83866    0.00000   -0.04903
         0.00000   -2.43337    0.00000
        -0.05562    0.00000   -2.54833
    site 26:
        -2.83866    0.00000    0.04903
        -0.00000   -2.43337    0.00000
         0.05562    0.00000   -2.54833
    site 27:
        -2.83866    0.00000   -0.04903
        -0.00000   -2.43337    0.00000
        -0.05562    0.00000   -2.54833
  Z* charge neutrality: 6.274e-1 e pre-enforcement
  solved inside a basis spanned on kpoints, on 8×8×4 k-points, which do not settle them: ε∞ is read to err by 1.7e-1, Z* by 1.9e-1 e
```

Its mean ε∞ is 5.8204, and its Born charges differ from the first run's by at most 0.073 e. Our DFT code puts this run's own error in ε∞ at 0.17, which is more than the difference, so the difference means little.

The mean of ε∞ is 5.81 ± 0.04. Worked out again, it changes by 0.034 with ε∞ raised by the program's estimate of its error. With the field's response in HSE06 instead it is 5.82, which the error bar leaves out.

The mean static permittivity is 12.20 ± 0.57. Worked out again, it changes by 0.013 with every frequency raised by 0.08%, as the tests moved the first frozen mode, with its noise added in quadrature; by 0.562 with the Born charges raised by the program's estimate of their error; by 0.034 with ε∞ raised by the program's estimate of its error. In quadrature those give 0.563. With the field's response in HSE06 instead it is 12.37, which the error bar leaves out.

The error bars are numerical, and rounded up. They leave out the functional's own error, which is usually the larger, and all effects of temperature.

```
Our DFT code, r²SCAN, ε∞ and the Born charges: 28 atoms (Pnma at rest), 4×4×2 k-points, 500 eV, 83 s on one NVIDIA GB200 GPU
Our DFT code, HSE06, ε∞ and the Born charges: 28 atoms (Pnma at rest), 3×3×1 k-points, 500 eV, 5.3 min on one NVIDIA GB200 GPU
```

## Limits

The static value is harmonic, at 0 K and fixed cell shape, and leaves out any conduction by ions or electrons. The gap in r²SCAN is 1.38 eV. Such functionals usually make gaps too narrow, which makes ε∞ too high. At a narrow gap ε∞ converges slowly with the k-points, and our DFT code's own estimate of that error, on which the error bars rest, can be too small.
